# The orderings of Ti6Sn2PbBr36 on framework F2

The nominal charges in Ti6Sn2PbBr36 are Ti +4, Sn +4, Pb +4 and Br -1. This lists ways in which its elements can be arranged on one framework, each relaxed, atoms and cell together. These energies come from a learned interatomic potential, not from DFT, and are for static structures at zero pressure.

Framework F2 was taken from state S27. In its cell of 45 atoms, Ti, Sn and Pb share sites, which gives 252 arrangements. With the shared sites taken as alike it has space group I-42m, and 72 symmetry operations map the cell on itself. Symmetry leaves 6 distinct ones, and all were relaxed.

The mean cell, in Å and degrees: a 10.923, b 13.035, c 13.036, α 100.0, β 65.2, γ 114.8
Its other atoms, in fractional coordinates:
Br 0.044 0.338 0.500
Br 0.126 0.833 0.330
Br 0.955 0.832 0.671
Br 0.875 0.996 0.500
Br 0.044 0.005 0.167
Br 0.124 0.500 0.996
Br 0.955 0.500 0.338
Br 0.873 0.662 0.166
Br 0.045 0.670 0.833
Br 0.126 0.166 0.663
Br 0.956 0.167 0.005
Br 0.875 0.330 0.833
Br 0.377 0.670 0.167
Br 0.458 0.167 0.996
Br 0.289 0.166 0.337
Br 0.207 0.329 0.167
Br 0.377 0.337 0.834
Br 0.460 0.834 0.663
Br 0.288 0.834 0.005
Br 0.207 0.995 0.833
Br 0.379 0.004 0.500
Br 0.460 0.499 0.329
Br 0.289 0.500 0.670
Br 0.206 0.662 0.500
Br 0.712 0.004 0.834
Br 0.794 0.500 0.662
Br 0.621 0.500 0.004
Br 0.540 0.663 0.834
Br 0.711 0.671 0.500
Br 0.793 0.167 0.329
Br 0.622 0.167 0.670
Br 0.541 0.330 0.500
Br 0.711 0.338 0.166
Br 0.793 0.833 0.995
Br 0.623 0.834 0.338
Br 0.541 0.995 0.166
The shared sites:
1 0.000 0.833 0.833
2 0.000 0.500 0.500
3 0.000 0.167 0.167
4 0.334 0.166 0.500
5 0.333 0.833 0.167
6 0.333 0.500 0.834
7 0.666 0.500 0.166
8 0.667 0.167 0.833
9 0.667 0.834 0.500

Each line gives the elements on the shared sites in that order, the space group before relaxing if it isn't P1, the number of arrangements that symmetry makes the same as this one, the relaxed volume in Å³/atom, and the energy in meV per atom above the lowest state of Ti6Sn2PbBr36 that the search found. 

Ti Pb Ti Ti Sn Ti Ti Sn Ti, I222, ×18, 33.98, +1.1
Ti Ti Ti Ti Sn Ti Ti Pb Sn, Cm, ×36, 33.99, +1.2
Ti Sn Ti Ti Sn Ti Ti Ti Pb, C2, ×36, 34.03, +1.4
Sn Ti Ti Ti Pb Ti Ti Ti Sn, Fmm2, ×18, 34.07, +1.5
Ti Ti Ti Ti Pb Ti Ti Sn Sn, ×72, 34.00, +1.2
Ti Sn Ti Ti Pb Ti Ti Ti Sn, ×72, 34.02, +1.4

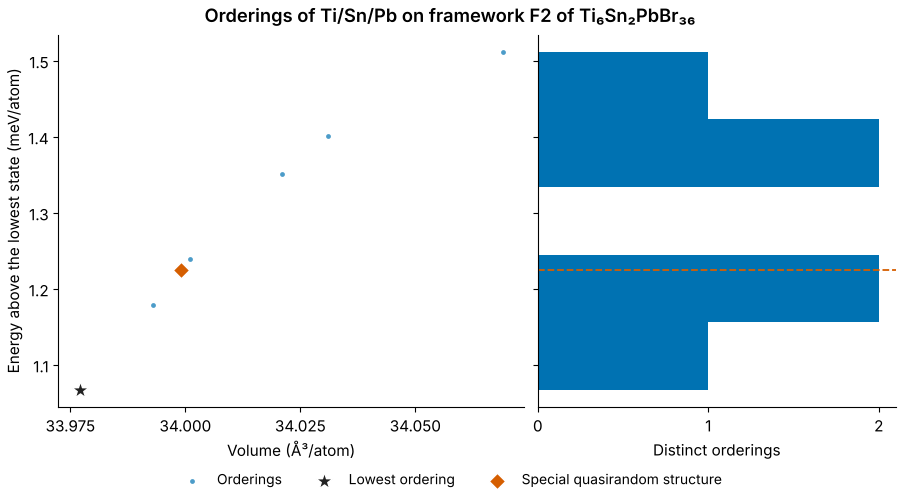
The 6 distinct orderings of Ti/Sn/Pb in the 45-atom cell of framework F2 lie from +1.1 to +1.5 meV/atom once relaxed. The special quasirandom structure lies at +1.2. The mean over all arrangements is +1.3.
